# The electronic structure of MnSn4HN3, state by state (part 3 of 3)

The nominal charges in MnSn4HN3 are Mn +2, Sn +2, H -1 and N -3. A search with a learned interatomic potential found its low states, of which a few were chosen to stand for the rest. The states were relaxed in DFT (VASP 6.6.1, r²SCAN+rVV10, PAW, a cutoff of 600 eV, no spin-orbit coupling and no U), keeping their symmetry. They were picked by the potential's energies, as the lowest states of the close polymorphs and of some unlike ones, with samples of the orderings, so some low states are left out. The relaxations used a coarser k-mesh than the final energies and bands. Spins started parallel, so other magnetic orders weren't tried here. A structure is given by its space group, its conventional cell in Å and degrees, and one atom of each site, with its Wyckoff position and fractional coordinates. Wave vectors and meshes refer to the primitive cell that was calculated, which isn't always the one printed. An atom's neighbours are those within 1.2 times the distance of its nearest, with each distance scaled by the two atoms' covalent radii, and any within the sum of those radii.

F3-4, an ordering of polymorph F3, has 54 atoms in the cell that was calculated.
Its relaxation, from the learned potential's structure, with the volume in Å³/atom, the pressure in GPa, the largest force in eV/Å and the energy in meV/atom above the last step's:
17.618 +0.83 0.819 +3.64
17.955 0.00 0.819 +3.74
17.796 -0.04 0.434 +1.00
17.796 -0.03 0.433 +1.01
17.475 +0.81 0.439 +1.70
17.810 -0.05 0.357 +0.62
17.765 -0.04 0.229 +0.38
17.782 +0.10 0.068 +0.04
17.813 -0.03 0.117 +0.07
17.818 -0.10 0.021 0.00
The relaxation didn't finish. Its last structure:
P1; a 6.771, b 8.762, c 16.934, α 98.9, β 95.8, γ 101.9
Mn 0.462 0.299 0.506
Mn 0.136 0.812 0.687
Mn 0.951 0.296 0.506
Mn 0.259 0.947 0.026
Mn 0.628 0.980 0.503
Mn 0.634 0.813 0.676
Sn 0.012 0.172 0.857
Sn 0.751 0.934 0.015
Sn 0.281 0.789 0.331
Sn 0.961 0.138 0.686
Sn 0.795 0.638 0.513
Sn 0.882 0.551 0.863
Sn 0.125 0.303 0.128
Sn 0.123 0.143 0.329
Sn 0.804 0.480 0.689
Sn 0.130 0.979 0.506
Sn 0.208 0.881 0.857
Sn 0.967 0.665 0.140
Sn 0.455 0.478 0.331
Sn 0.555 0.219 0.860
Sn 0.784 0.792 0.331
Sn 0.472 0.141 0.687
Sn 0.294 0.638 0.514
Sn 0.338 0.503 0.865
Sn 0.621 0.302 0.128
Sn 0.621 0.142 0.332
Sn 0.302 0.477 0.690
Sn 0.641 0.818 0.846
Sn 0.468 0.663 0.139
Sn 0.954 0.473 0.332
H 0.554 0.956 0.136
H 0.823 0.232 0.001
H 0.144 0.510 0.016
H 0.024 0.958 0.135
H 0.325 0.239 0.003
H 0.647 0.508 0.015
N 0.509 0.875 0.083
N 0.505 0.349 0.632
N 0.665 0.184 0.462
N 0.842 0.685 0.637
N 0.825 0.188 0.054
N 0.500 0.517 0.467
N 0.172 0.017 0.632
N 0.164 0.528 0.078
N 0.836 0.847 0.468
N 0.999 0.876 0.082
N 0.004 0.347 0.632
N 0.167 0.184 0.461
N 0.338 0.682 0.639
N 0.327 0.197 0.056
N 0.000 0.513 0.468
N 0.668 0.017 0.629
N 0.668 0.526 0.078
N 0.335 0.846 0.468
Mn has 3 or 4 N at 1.99–2.13 Å; Sn has 0 to 4 N at 2.04–2.27 Å; H–N contacts of 1.03 Å.
By those neighbours, the Mn polyhedra share corners with one another and form isolated groups and chains; the Sn polyhedra share corners with one another and form isolated groups and sheets. All the bonds between cations and anions together form isolated groups and sheets.

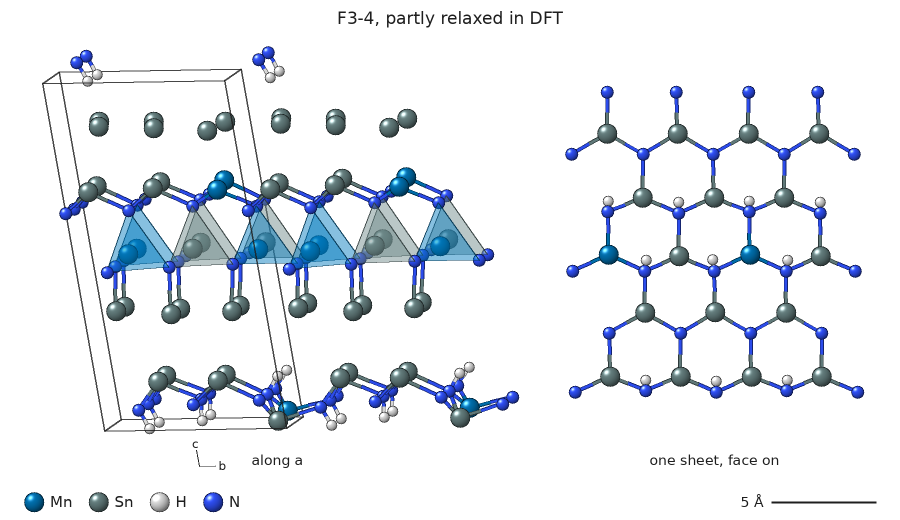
F3-4, partly relaxed in DFT, seen along a (left) and as one sheet, face on (right), with its conventional cell outlined. Polyhedra are drawn round Mn and Sn where four to nine neighbours enclose it.

Volume 17.82 Å³/atom. Energy +10.6 meV/atom above DFT's lowest, where the learned potential had +7.5 above its own lowest of these.
On the final k-mesh, 5×4×2, the largest force is 0.263 eV/Å.
It is a metal, with 0.151 states per eV and atom at the Fermi level (0.088 up and 0.063 down), whose weight in the atoms' spheres is 44% Sn p, 20% Mn d, 15% N p, 10% Sn s and 6% Sn d.
The net moment's size is 28.54 μB for the 54 atoms, with N -0.07 to 0.06, Mn 4.01 to 4.21 and Sn -0.09 to 0.06 in the atoms' spheres.
The relaxation and the bands in r²SCAN+rVV10 took 17673 s on 60 CPU cores (AMD EPYC), not counting earlier runs of it.
The density of states per eV and atom, smeared by 0.1 eV, against the energy in eV from the Fermi level. An orbital's share counts only what lies in the atoms' spheres. Energies with no states are left out. Columns: total, N p, Mn d, Sn s, Sn p, up, down.
-8.0: 0.27 0.05 0.00 0.07 0.01 0.12 0.15
-7.8: 0.22 0.04 0.00 0.05 0.01 0.11 0.10
-7.6: 0.23 0.05 0.00 0.05 0.02 0.13 0.11
-7.4: 0.29 0.07 0.00 0.05 0.02 0.16 0.13
-7.2: 0.40 0.10 0.01 0.06 0.03 0.22 0.18
-7.0: 0.37 0.09 0.01 0.06 0.03 0.17 0.20
-6.8: 0.31 0.08 0.01 0.05 0.02 0.16 0.15
-6.6: 0.32 0.08 0.01 0.05 0.03 0.17 0.15
-6.4: 0.30 0.08 0.01 0.04 0.03 0.17 0.13
-6.2: 0.28 0.08 0.01 0.03 0.03 0.15 0.13
-6.0: 0.33 0.09 0.02 0.03 0.03 0.20 0.13
-5.8: 0.37 0.10 0.02 0.03 0.04 0.21 0.16
-5.6: 0.45 0.13 0.04 0.03 0.05 0.26 0.19
-5.4: 0.47 0.15 0.05 0.03 0.05 0.28 0.20
-5.2: 0.46 0.15 0.07 0.02 0.04 0.29 0.17
-5.0: 0.49 0.17 0.07 0.01 0.05 0.28 0.21
-4.8: 0.52 0.18 0.08 0.01 0.05 0.32 0.19
-4.6: 0.54 0.19 0.09 0.01 0.05 0.34 0.20
-4.4: 0.55 0.20 0.07 0.01 0.06 0.31 0.24
-4.2: 0.54 0.20 0.07 0.01 0.06 0.28 0.26
-4.0: 0.61 0.23 0.07 0.01 0.07 0.27 0.34
-3.8: 0.55 0.21 0.08 0.01 0.06 0.23 0.33
-3.6: 0.53 0.19 0.09 0.01 0.06 0.21 0.32
-3.4: 0.53 0.16 0.10 0.01 0.06 0.21 0.31
-3.2: 0.57 0.13 0.17 0.01 0.07 0.32 0.25
-3.0: 0.56 0.10 0.22 0.01 0.06 0.38 0.18
-2.8: 0.52 0.07 0.20 0.01 0.07 0.39 0.14
-2.6: 0.48 0.07 0.17 0.01 0.08 0.35 0.14
-2.4: 0.43 0.06 0.11 0.02 0.08 0.27 0.17
-2.2: 0.40 0.06 0.08 0.02 0.08 0.24 0.16
-2.0: 0.39 0.06 0.07 0.03 0.07 0.23 0.16
-1.8: 0.41 0.06 0.08 0.03 0.07 0.26 0.15
-1.6: 0.39 0.06 0.08 0.02 0.07 0.27 0.11
-1.4: 0.34 0.05 0.08 0.02 0.06 0.25 0.09
-1.2: 0.37 0.05 0.07 0.02 0.07 0.23 0.14
-1.0: 0.30 0.04 0.07 0.01 0.06 0.21 0.09
-0.8: 0.24 0.03 0.05 0.01 0.05 0.17 0.06
-0.6: 0.22 0.03 0.05 0.01 0.04 0.17 0.04
-0.4: 0.19 0.02 0.04 0.01 0.04 0.16 0.03
-0.2: 0.15 0.02 0.02 0.01 0.04 0.08 0.07
0.0: 0.15 0.01 0.02 0.01 0.04 0.09 0.06
0.2: 0.17 0.01 0.01 0.01 0.05 0.09 0.08
0.4: 0.18 0.02 0.01 0.01 0.05 0.10 0.07
0.6: 0.16 0.01 0.01 0.01 0.04 0.07 0.09
0.8: 0.22 0.02 0.02 0.01 0.05 0.09 0.13
1.0: 0.26 0.02 0.03 0.02 0.05 0.09 0.17
1.2: 0.35 0.03 0.04 0.02 0.07 0.13 0.22
1.4: 0.43 0.04 0.07 0.02 0.08 0.17 0.26
1.6: 0.46 0.04 0.08 0.03 0.08 0.18 0.29
1.8: 0.44 0.04 0.10 0.02 0.07 0.16 0.28
2.0: 0.48 0.03 0.14 0.02 0.07 0.15 0.33
2.2: 0.55 0.04 0.19 0.02 0.08 0.16 0.39
2.4: 0.63 0.04 0.23 0.02 0.09 0.20 0.43
2.6: 0.61 0.04 0.21 0.02 0.09 0.19 0.42
2.8: 0.52 0.04 0.16 0.02 0.08 0.17 0.35
3.0: 0.48 0.04 0.12 0.02 0.09 0.18 0.30
3.2: 0.47 0.04 0.10 0.02 0.09 0.18 0.28
3.4: 0.53 0.05 0.13 0.02 0.10 0.19 0.33
3.6: 0.52 0.05 0.12 0.02 0.10 0.19 0.32
3.8: 0.53 0.05 0.10 0.02 0.12 0.22 0.31
4.0: 0.53 0.05 0.08 0.02 0.13 0.23 0.30
4.2: 0.51 0.05 0.05 0.02 0.13 0.24 0.27
4.4: 0.45 0.05 0.03 0.02 0.12 0.22 0.23
4.6: 0.42 0.05 0.03 0.02 0.11 0.21 0.21
4.8: 0.43 0.05 0.03 0.02 0.12 0.21 0.22
5.0: 0.42 0.05 0.03 0.02 0.11 0.20 0.23
5.2: 0.44 0.05 0.02 0.01 0.12 0.21 0.23
5.4: 0.40 0.05 0.02 0.01 0.11 0.18 0.22

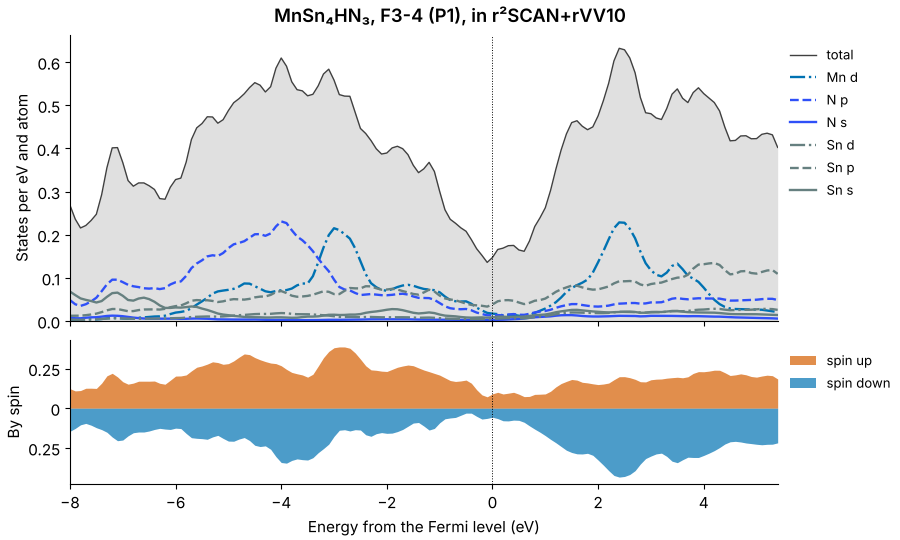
Density of states of F3-4, smeared by 0.1 eV. It is a metal. No bands along a path were calculated for this cell of 54 atoms.

F3-66, an ordering of polymorph F3, has 54 atoms in the cell that was calculated.
Its relaxation, from the learned potential's structure, with the volume in Å³/atom, the pressure in GPa, the largest force in eV/Å and the energy in meV/atom above the last step's:
17.792 -0.95 2.507 +49.36
17.461 -0.07 2.509 +49.49
17.770 -0.73 1.875 +28.04
17.770 -0.74 1.870 +28.04
17.447 +0.07 1.908 +28.89
17.810 -0.50 0.976 +9.54
17.810 -0.49 0.974 +9.54
18.137 -1.26 0.932 +10.29
17.810 -0.50 0.976 +9.54
18.136 -1.27 0.933 +10.29
17.795 -0.10 0.318 +2.07
17.869 -0.13 0.857 +2.21
17.817 +0.09 0.287 +0.53
17.871 -0.12 0.212 +0.44
17.839 -0.04 0.092 +0.15
17.796 +0.04 0.076 +0.09
17.784 +0.06 0.037 0.00
The relaxation didn't finish. Its last structure:
P1; a 6.769, b 8.764, c 16.850, α 98.1, β 96.1, γ 101.6
Mn 0.468 0.319 0.506
Mn 0.794 0.645 0.505
Mn 0.252 0.934 0.033
Mn 0.300 0.643 0.507
Mn 0.626 0.983 0.502
Mn 0.630 0.807 0.661
Sn 0.005 0.182 0.861
Sn 0.744 0.919 0.012
Sn 0.294 0.802 0.334
Sn 0.960 0.141 0.689
Sn 0.885 0.555 0.866
Sn 0.117 0.285 0.128
Sn 0.128 0.161 0.327
Sn 0.802 0.489 0.690
Sn 0.128 0.975 0.504
Sn 0.242 0.893 0.862
Sn 0.959 0.646 0.141
Sn 0.464 0.488 0.340
Sn 0.139 0.810 0.689
Sn 0.959 0.316 0.507
Sn 0.549 0.221 0.861
Sn 0.781 0.808 0.334
Sn 0.478 0.148 0.688
Sn 0.350 0.516 0.867
Sn 0.613 0.283 0.129
Sn 0.624 0.160 0.330
Sn 0.311 0.486 0.692
Sn 0.674 0.835 0.839
Sn 0.461 0.644 0.140
Sn 0.958 0.489 0.335
H 0.555 0.936 0.135
H 0.813 0.219 0.001
H 0.138 0.495 0.016
H 0.006 0.938 0.135
H 0.318 0.223 0.002
H 0.640 0.491 0.016
N 0.504 0.857 0.082
N 0.507 0.356 0.632
N 0.667 0.193 0.463
N 0.847 0.687 0.631
N 0.817 0.172 0.054
N 0.508 0.529 0.473
N 0.174 0.020 0.633
N 0.158 0.511 0.078
N 0.833 0.856 0.467
N 0.987 0.858 0.082
N 0.008 0.352 0.635
N 0.172 0.193 0.465
N 0.335 0.684 0.633
N 0.319 0.181 0.055
N 0.008 0.531 0.469
N 0.671 0.025 0.628
N 0.660 0.507 0.079
N 0.338 0.853 0.467
Mn has 3 or 4 N at 1.97–2.09 Å; Sn has 0 to 4 N at 2.04–2.27 Å; H–N contacts of 1.03 Å.
By those neighbours, the Mn polyhedra share corners with one another and form isolated groups and sheets; the Sn polyhedra share corners with one another and form isolated groups and sheets. All the bonds between cations and anions together form isolated groups and sheets.

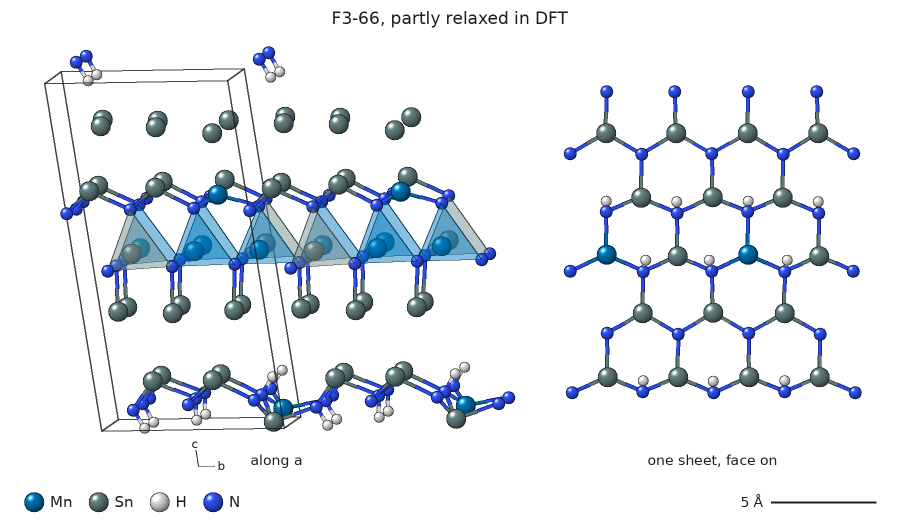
F3-66, partly relaxed in DFT, seen along a (left) and as one sheet, face on (right), with its conventional cell outlined. Polyhedra are drawn round Mn and Sn where four to nine neighbours enclose it.

Volume 17.78 Å³/atom. Energy +6.3 meV/atom above DFT's lowest, where the learned potential had +12.2 above its own lowest of these.
On the final k-mesh, 5×4×2, the largest force is 0.165 eV/Å.
It is a metal, with 0.160 states per eV and atom at the Fermi level (0.096 up and 0.064 down), whose weight in the atoms' spheres is 42% Sn p, 22% Mn d, 15% N p, 9% Sn s and 6% Sn d.
The net moment's size is 28.04 μB for the 54 atoms, with N -0.10 to 0.05, Mn 3.90 to 4.20 and Sn -0.01 to 0.07 in the atoms' spheres.
The relaxation and the bands in r²SCAN+rVV10 took 16914 s on 60 CPU cores (AMD EPYC), not counting earlier runs of it.
The density of states per eV and atom, smeared by 0.1 eV, against the energy in eV from the Fermi level. An orbital's share counts only what lies in the atoms' spheres. Energies with no states are left out. Columns: total, N p, Mn d, Sn s, Sn p, up, down.
-8.0: 0.24 0.05 0.00 0.06 0.01 0.12 0.12
-7.8: 0.23 0.04 0.00 0.05 0.01 0.11 0.12
-7.6: 0.21 0.04 0.00 0.04 0.01 0.12 0.09
-7.4: 0.36 0.08 0.01 0.06 0.02 0.20 0.15
-7.2: 0.38 0.09 0.01 0.06 0.03 0.20 0.18
-7.0: 0.36 0.09 0.01 0.06 0.02 0.17 0.18
-6.8: 0.33 0.08 0.01 0.05 0.02 0.15 0.18
-6.6: 0.28 0.06 0.01 0.05 0.02 0.15 0.13
-6.4: 0.27 0.07 0.01 0.04 0.02 0.14 0.13
-6.2: 0.32 0.08 0.02 0.04 0.03 0.22 0.10
-6.0: 0.37 0.10 0.02 0.04 0.04 0.23 0.14
-5.8: 0.46 0.13 0.03 0.04 0.05 0.25 0.20
-5.6: 0.48 0.15 0.05 0.03 0.05 0.28 0.20
-5.4: 0.47 0.15 0.07 0.02 0.05 0.29 0.19
-5.2: 0.45 0.15 0.07 0.01 0.04 0.26 0.20
-5.0: 0.47 0.16 0.08 0.01 0.04 0.28 0.19
-4.8: 0.52 0.18 0.09 0.01 0.05 0.32 0.19
-4.6: 0.50 0.18 0.08 0.01 0.05 0.30 0.20
-4.4: 0.48 0.18 0.06 0.01 0.05 0.27 0.21
-4.2: 0.53 0.20 0.06 0.01 0.06 0.26 0.27
-4.0: 0.63 0.24 0.08 0.01 0.07 0.29 0.34
-3.8: 0.60 0.23 0.09 0.01 0.06 0.26 0.35
-3.6: 0.55 0.19 0.09 0.01 0.06 0.21 0.34
-3.4: 0.57 0.16 0.14 0.01 0.06 0.26 0.30
-3.2: 0.59 0.12 0.20 0.01 0.07 0.36 0.23
-3.0: 0.49 0.08 0.18 0.01 0.07 0.34 0.16
-2.8: 0.49 0.08 0.14 0.02 0.08 0.31 0.18
-2.6: 0.44 0.06 0.11 0.02 0.08 0.28 0.16
-2.4: 0.41 0.06 0.09 0.02 0.08 0.25 0.16
-2.2: 0.38 0.06 0.07 0.02 0.07 0.23 0.14
-2.0: 0.39 0.06 0.07 0.03 0.07 0.23 0.16
-1.8: 0.40 0.06 0.08 0.03 0.07 0.24 0.16
-1.6: 0.40 0.06 0.09 0.02 0.07 0.28 0.12
-1.4: 0.38 0.06 0.10 0.02 0.06 0.30 0.08
-1.2: 0.33 0.05 0.07 0.02 0.06 0.23 0.10
-1.0: 0.24 0.03 0.05 0.01 0.05 0.18 0.06
-0.8: 0.24 0.03 0.06 0.01 0.04 0.18 0.06
-0.6: 0.23 0.03 0.06 0.01 0.04 0.19 0.05
-0.4: 0.20 0.03 0.05 0.01 0.04 0.14 0.05
-0.2: 0.19 0.02 0.03 0.01 0.05 0.12 0.07
0.0: 0.15 0.01 0.02 0.01 0.04 0.09 0.06
0.2: 0.17 0.02 0.03 0.01 0.04 0.09 0.08
0.4: 0.21 0.03 0.03 0.01 0.04 0.10 0.11
0.6: 0.23 0.03 0.03 0.01 0.05 0.12 0.11
0.8: 0.23 0.02 0.02 0.01 0.05 0.10 0.13
1.0: 0.29 0.02 0.03 0.02 0.06 0.11 0.18
1.2: 0.35 0.03 0.05 0.02 0.07 0.14 0.21
1.4: 0.43 0.04 0.06 0.02 0.08 0.17 0.25
1.6: 0.45 0.04 0.08 0.02 0.08 0.17 0.28
1.8: 0.51 0.04 0.12 0.03 0.08 0.19 0.32
2.0: 0.53 0.04 0.15 0.02 0.08 0.18 0.35
2.2: 0.53 0.03 0.18 0.02 0.08 0.16 0.37
2.4: 0.58 0.04 0.20 0.02 0.08 0.18 0.40
2.6: 0.56 0.04 0.18 0.02 0.09 0.19 0.37
2.8: 0.51 0.04 0.14 0.02 0.09 0.18 0.33
3.0: 0.53 0.05 0.13 0.02 0.10 0.18 0.34
3.2: 0.48 0.04 0.12 0.02 0.09 0.15 0.33
3.4: 0.53 0.05 0.13 0.02 0.10 0.18 0.35
3.6: 0.53 0.05 0.12 0.02 0.11 0.19 0.33
3.8: 0.47 0.05 0.09 0.02 0.11 0.18 0.29
4.0: 0.50 0.05 0.08 0.02 0.12 0.22 0.28
4.2: 0.50 0.05 0.05 0.02 0.14 0.25 0.25
4.4: 0.49 0.05 0.03 0.02 0.14 0.24 0.25
4.6: 0.44 0.05 0.03 0.02 0.12 0.20 0.24
4.8: 0.44 0.05 0.02 0.01 0.12 0.22 0.22
5.0: 0.40 0.05 0.02 0.01 0.11 0.20 0.20
5.2: 0.41 0.05 0.02 0.01 0.11 0.20 0.21
5.4: 0.38 0.04 0.02 0.01 0.11 0.18 0.20

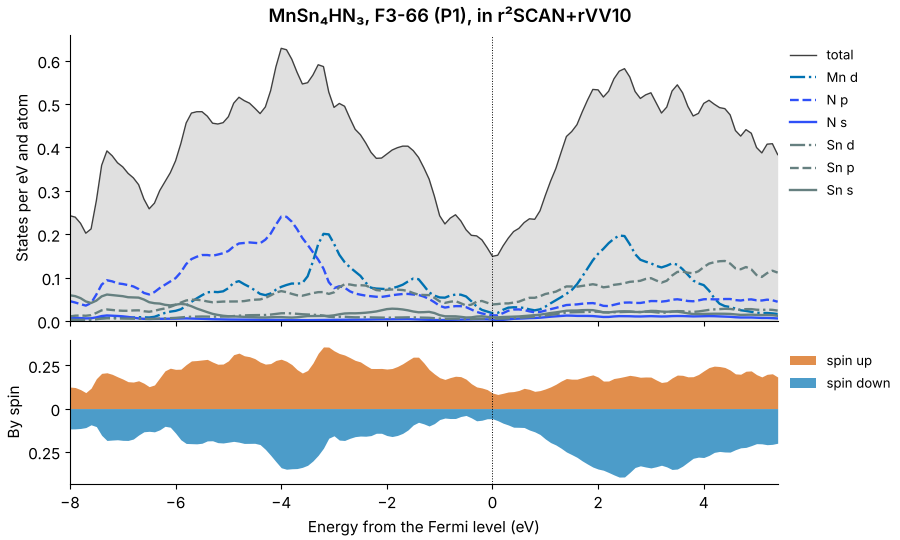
Density of states of F3-66, smeared by 0.1 eV. It is a metal. No bands along a path were calculated for this cell of 54 atoms.

S1680, an ordered state, has 36 atoms in the cell that was calculated.
The relaxation didn't finish. Its last structure:
P1; a 3.319, b 11.397, c 18.755, α 90.7, β 90.1, γ 90.0
Mn 0.604 0.233 0.501
Mn 0.102 0.983 0.501
Mn 0.604 0.732 0.501
Mn 0.102 0.482 0.501
Sn 0.616 0.906 0.773
Sn 0.101 0.478 0.168
Sn 0.103 0.146 0.355
Sn 0.608 0.074 0.630
Sn 0.092 0.158 0.771
Sn 0.601 0.228 0.171
Sn 0.602 0.396 0.355
Sn 0.100 0.825 0.631
Sn 0.616 0.406 0.772
Sn 0.101 0.978 0.168
Sn 0.102 0.646 0.355
Sn 0.608 0.574 0.630
Sn 0.093 0.658 0.771
Sn 0.601 0.728 0.171
Sn 0.602 0.896 0.356
Sn 0.100 0.325 0.630
H 0.100 0.148 0.059
H 0.600 0.889 0.057
H 0.100 0.648 0.059
H 0.600 0.389 0.057
N 0.597 0.121 0.951
N 0.600 0.393 0.112
N 0.104 0.149 0.472
N 0.598 0.024 0.955
N 0.100 0.145 0.113
N 0.602 0.400 0.472
N 0.597 0.621 0.951
N 0.600 0.893 0.112
N 0.104 0.648 0.472
N 0.598 0.524 0.955
N 0.100 0.645 0.113
N 0.602 0.899 0.473
Mn has 3 N at 1.98–1.99 Å; Sn has 0 to 3 N at 2.19 Å; H–N contacts of 1.02 Å; N–N contacts of 1.10 Å.
By those neighbours, the Mn polyhedra share corners with one another and form sheets; the Sn polyhedra share corners with one another and form isolated groups and sheets. All the bonds between cations and anions together form isolated groups and sheets.
Volume 19.70 Å³/atom. Energy +59.2 meV/atom above DFT's lowest, where the learned potential had +61.4 above its own lowest of these.
On the final k-mesh, 10×3×2, the largest force is 0.103 eV/Å.
It is a metal, with 0.203 states per eV and atom at the Fermi level (0.120 up and 0.083 down), whose weight in the atoms' spheres is 41% Sn p, 29% Mn d, 14% N p, 8% Sn s and 5% Sn d.
The net moment's size is 15.10 μB for the 36 atoms, with N -0.09 to 0.00, Mn 3.66 to 3.69 and Sn -0.07 to 0.01 in the atoms' spheres.
The relaxation and the bands in r²SCAN+rVV10 took 22123 s on 16 CPU cores (AMD EPYC), not counting earlier runs of it.

S1685, an ordered state, has 18 atoms in the cell that was calculated.
Relaxed:
P1; a 3.294, b 5.724, c 18.984, α 98.1, β 94.7, γ 90.1
Mn 0.741 0.112 0.499
Mn 0.237 0.615 0.502
Sn 0.126 0.686 0.238
Sn 0.399 0.426 0.835
Sn 0.310 0.014 0.647
Sn 0.116 0.223 0.356
Sn 0.052 0.163 0.195
Sn 0.898 0.924 0.833
Sn 0.806 0.514 0.646
Sn 0.690 0.724 0.374
H 0.951 0.301 0.946
H 0.451 0.820 0.946
N 0.501 0.634 0.057
N 0.925 0.283 0.891
N 0.255 0.963 0.530
N 0.499 0.440 0.045
N 0.425 0.788 0.891
N 0.750 0.457 0.529
Mn has 3 N at 1.98–1.99 Å; Sn has 0 to 3 N at 2.18–2.20 Å; H–N contacts of 1.02 Å; N–N contacts of 1.10 Å.
By those neighbours, the Mn polyhedra share corners with one another and form sheets; the Sn polyhedra share corners with one another and form isolated groups and sheets. All the bonds between cations and anions together form isolated groups and sheets.
Volume 19.62 Å³/atom. Energy +54.7 meV/atom above DFT's lowest, where the learned potential had +61.5 above its own lowest of these.
On the final k-mesh, 10×6×2, the largest force is 0.017 eV/Å.
It is a metal, with 0.217 states per eV and atom at the Fermi level (0.151 up and 0.065 down), whose weight in the atoms' spheres is 41% Sn p, 28% Mn d, 14% N p, 7% Sn s and 4% Sn d.
The net moment's size is 8.23 μB for the 18 atoms, with N -0.08 to 0.01, Mn 3.75 to 3.77 and Sn -0.03 to 0.07 in the atoms' spheres.
The relaxation and the bands in r²SCAN+rVV10 took 25006 s on 16 CPU cores (AMD EPYC), not counting earlier runs of it.

S1686, an ordered state, has 18 atoms in the cell that was calculated.
The relaxation didn't finish. Its last structure:
P1; a 3.273, b 5.757, c 18.789, α 83.2, β 89.9, γ 90.0
Mn 0.327 0.434 0.494
Mn 0.818 0.931 0.499
Sn 0.349 0.615 0.804
Sn 0.829 0.049 0.164
Sn 0.825 0.660 0.350
Sn 0.793 0.204 0.624
Sn 0.295 0.128 0.763
Sn 0.329 0.549 0.166
Sn 0.321 0.158 0.351
Sn 0.406 0.688 0.641
H 0.330 0.271 0.053
H 0.830 0.751 0.053
N 0.834 0.033 0.942
N 0.330 0.242 0.108
N 0.827 0.615 0.468
N 0.831 0.215 0.955
N 0.830 0.737 0.108
N 0.318 0.110 0.468
Mn has 3 N at 1.97–1.98 Å; Sn has 0 to 3 N at 2.18–2.20 Å; H–N contacts of 1.02 Å; N–N contacts of 1.10 Å.
By those neighbours, the Mn polyhedra share corners with one another and form sheets; the Sn polyhedra share corners with one another and form isolated groups and sheets. All the bonds between cations and anions together form isolated groups and sheets.
Volume 19.53 Å³/atom. Energy +55.8 meV/atom above DFT's lowest, where the learned potential had +61.5 above its own lowest of these.
On the final k-mesh, 10×6×2, the largest force is 0.140 eV/Å.
It is a metal, with 0.234 states per eV and atom at the Fermi level (0.160 up and 0.074 down), whose weight in the atoms' spheres is 43% Sn p, 27% Mn d, 14% N p, 7% Sn s and 5% Sn d.
The net moment's size is 8.24 μB for the 18 atoms, with N -0.08 to 0.01, Mn 3.74 to 3.77 and Sn -0.02 to 0.07 in the atoms' spheres.
The relaxation and the bands in r²SCAN+rVV10 took 11158 s on 16 CPU cores (AMD EPYC), not counting earlier runs of it.

S2103, an ordered state, has 27 atoms in the cell that was calculated.
The relaxation didn't finish. Its last structure:
P1; a 3.182, b 12.445, c 14.957, α 70.7, β 89.9, γ 83.0
Mn 0.912 0.920 0.322
Mn 0.961 0.819 0.643
Mn 0.488 0.766 0.994
Sn 0.483 0.775 0.184
Sn 0.160 0.414 0.249
Sn 0.068 0.596 0.330
Sn 0.228 0.250 0.442
Sn 0.367 0.016 0.436
Sn 0.149 0.451 0.531
Sn 0.015 0.722 0.482
Sn 0.079 0.565 0.680
Sn 0.909 0.935 0.797
Sn 0.146 0.449 0.899
Sn 0.519 0.695 0.822
Sn 0.084 0.562 0.044
H 0.382 0.986 0.179
H 0.382 0.984 0.615
H 0.906 0.936 0.975
N 0.340 0.087 0.009
N 0.768 0.220 0.117
N 0.415 0.915 0.239
N 0.790 0.164 0.192
N 0.724 0.223 0.713
N 0.413 0.920 0.586
N 0.722 0.274 0.761
N 0.296 0.127 0.932
N 0.939 0.868 0.951
Mn has 2 N at 2.00–2.03 Å; Sn has 0 or 1 N at 2.14–2.17 Å; H–N contacts of 1.02–1.03 Å; N–N contacts of 1.10 Å.
By those neighbours, the Mn polyhedra share corners with one another and form chains; no two Sn share an anion. All the bonds between cations and anions together form isolated groups and chains.
Volume 20.53 Å³/atom. Energy +90.2 meV/atom above DFT's lowest, where the learned potential had +71.5 above its own lowest of these.
On the final k-mesh, 11×3×3, the largest force is 0.147 eV/Å.
It is a metal, with 0.282 states per eV and atom at the Fermi level (0.165 up and 0.117 down), whose weight in the atoms' spheres is 47% Sn p, 24% Mn d, 12% N p, 7% Sn s and 5% Sn d.
The net moment's size is 12.10 μB for the 27 atoms, with Mn 3.73 to 3.95 and Sn -0.10 to 0.02 in the atoms' spheres.
The relaxation and the bands in r²SCAN+rVV10 took 21296 s on 16 CPU cores (Intel(R) Xeon(R) Processor @ 2.80GHz), not counting earlier runs of it.

S429, an ordered state, has 18 atoms in the cell that was calculated.
Relaxed:
Cmc21; a 3.354, b 18.197, c 10.409, α 90.0, β 90.0, γ 90.0
Mn 4a 0.500 0.330 0.211
Sn 4a 0.500 0.006 0.676
Sn 4a 0.000 0.162 0.266
Sn 4a 0.000 0.284 0.470
Sn 4a 0.500 0.467 0.428
H 4a 0.500 0.126 0.537
N 4a 0.000 0.151 0.915
N 4a 0.000 0.282 0.673
N 4a 0.500 0.122 0.635
Mn has 4 N at 2.05–2.15 Å; Sn has 1 to 3 N at 2.12–2.19 Å; H–N contacts of 1.03 Å.
By those neighbours, the Mn polyhedra share corners with one another and form chains; the Sn polyhedra share corners with one another and form isolated groups and chains. All the bonds between cations and anions together form isolated groups and sheets.
Volume 17.65 Å³/atom. Energy +14.9 meV/atom above DFT's lowest, where the learned potential had +22.8 above its own lowest of these.
On the final k-mesh, 10×4×3, the largest force is 0.077 eV/Å.
It is a metal, with 0.183 states per eV and atom at the Fermi level (0.109 up and 0.075 down), whose weight in the atoms' spheres is 35% Sn p, 27% Mn d, 21% N p, 8% Sn s and 4% Sn d.
The net moment's size is 9.50 μB for the 18 atoms, with Mn 4.07 in the atoms' spheres.
The relaxation and the bands in r²SCAN+rVV10 took 15912 s on 16 CPU cores (AMD EPYC).

S504, an ordered state, has 18 atoms in the cell that was calculated.
Relaxed:
Pm; a 4.862, b 3.407, c 18.864, α 90.0, β 92.6, γ 90.0
Mn 1a 0.495 0.000 0.474
Mn 1a 0.943 0.000 0.964
Sn 1b 0.488 0.500 0.079
Sn 1b 0.011 0.500 0.380
Sn 1a 0.460 0.000 0.293
Sn 1b 0.855 0.500 0.206
Sn 1b 0.049 0.500 0.573
Sn 1b 0.456 0.500 0.897
Sn 1a 0.776 0.000 0.759
Sn 1b 0.263 0.500 0.722
H 1a 0.095 0.000 0.092
H 1a 0.674 0.000 0.607
N 1a 0.742 0.000 0.389
N 1a 0.231 0.000 0.051
N 1b 0.250 0.500 0.479
N 1a 0.711 0.000 0.867
N 1a 0.781 0.000 0.562
N 1b 0.727 0.500 0.990
Mn has 4 N at 2.05–2.11 Å; Sn has 0 to 3 N at 2.06–2.21 Å; H–N contacts of 1.03 Å.
By those neighbours, the Mn polyhedra share corners with one another and form chains; the Sn polyhedra share corners with one another and form isolated groups and chains. All the bonds between cations and anions together form isolated groups and sheets.
Volume 17.34 Å³/atom. Energy +16.7 meV/atom above DFT's lowest, where the learned potential had +25.2 above its own lowest of these.
On the final k-mesh, 10×7×2, the largest force is 0.008 eV/Å.
It is a metal, with 0.227 states per eV and atom at the Fermi level (0.164 up and 0.063 down), whose weight in the atoms' spheres is 29% Sn p, 26% Mn d, 25% N p, 10% Sn s and 5% Sn d.
The net moment's size is 9.28 μB for the 18 atoms, with Mn 3.97 to 4.10 and Sn 0.00 to 0.06 in the atoms' spheres.
The relaxation and the bands in r²SCAN+rVV10 took 20488 s on 16 CPU cores (Intel(R) Xeon(R) Processor), not counting earlier runs of it.
